# Raman spectra of a single crystal: Sn2B2OF8, polymorph S4

The nominal charges in Sn2B2OF8 are Sn +2, B +3, O -2 and F -1.

The state of this polymorph that was run is S8.

The modes are from r²SCAN+rVV10, and the response to a field from r²SCAN, in our DFT code.

A single crystal shows a mode's Raman tensor entry by entry. With the laser polarised along i and the analyser along j, a line's area goes as the square of the entry ij, summed over a degenerate mode's partners, times (ν₀ − ν)⁴ (n + 1)/ν, as in a powder. The tensors are those calculated for the Raman spectrum, in the Cartesian axes of the relaxed cell, and are printed in its log.

The largest area is that of the mode at 170 cm⁻¹ (A) in the geometry zz, where the squared entry is 0.8066 Å⁴/amu. With that as 100, at 532 nm and 300 K, the areas are:

| cm⁻¹ | Symmetry | xx | yy | zz | yz | xz | xy |
| --- | --- | --- | --- | --- | --- | --- | --- |
| 32.2 | A | 2.2 | 0.0 | 3.1 | 0.1 | 2.0 | 0.6 |
| 44.3 | A | 0.2 | 0.1 | 1.8 | 0.1 | 0.2 | 0.1 |
| 58.1 | A | 29.9 | 0.1 | 0.0 | 0.0 | 3.1 | 0.9 |
| 61.2 | A | 46.4 | 0.1 | 0.9 | 0.0 | 5.6 | 1.0 |
| 65.8 | A | 12.1 | 0.6 | 95.4 | 15.6 | 2.8 | 1.7 |
| 70.7 | A | 1.1 | 5.6 | 88.3 | 21.8 | 4.0 | 0.8 |
| 74.9 | A | 7.6 | 2.7 | 12.1 | 6.1 | 0.7 | 2.0 |
| 81.5 | A | 5.1 | 0.0 | 4.5 | 0.1 | 0.3 | 3.2 |
| 82.3 | A | 0.5 | 0.0 | 0.6 | 0.1 | 1.4 | 0.5 |
| 84.8 | A | 1.1 | 0.1 | 0.1 | 0.4 | 0.3 | 0.0 |
| 90.1 | A | 10.3 | 0.2 | 10.7 | 8.3 | 0.7 | 1.4 |
| 98.4 | A | 13.7 | 0.3 | 16.0 | 5.6 | 0.1 | 0.1 |
| 101.7 | A | 3.1 | 0.6 | 23.6 | 0.3 | 3.2 | 0.2 |
| 109.0 | A | 3.3 | 0.5 | 5.0 | 3.1 | 0.2 | 0.2 |
| 109.4 | A | 8.7 | 0.1 | 20.8 | 7.6 | 1.7 | 0.7 |
| 114.2 | A | 5.6 | 6.5 | 0.0 | 0.8 | 1.7 | 0.1 |
| 119.5 | A | 0.4 | 0.2 | 0.2 | 0.3 | 0.0 | 0.1 |
| 124.0 | A | 2.5 | 9.2 | 0.0 | 9.3 | 0.4 | 0.0 |
| 127.9 | A | 1.4 | 0.1 | 6.0 | 1.1 | 0.4 | 0.1 |
| 135.7 | A | 0.1 | 0.4 | 2.6 | 0.1 | 0.1 | 0.1 |
| 138.3 | A | 0.8 | 0.4 | 0.1 | 6.1 | 1.9 | 0.8 |
| 142.7 | A | 1.6 | 11.6 | 36.9 | 1.9 | 1.0 | 0.8 |
| 148.8 | A | 2.0 | 3.9 | 0.8 | 15.4 | 2.6 | 0.0 |
| 169.9 | A | 2.1 | 16.7 | 100.0 | 13.7 | 1.7 | 2.2 |
| 172.2 | A | 3.0 | 7.2 | 4.5 | 5.8 | 0.6 | 0.1 |
| 177.6 | A | 0.5 | 1.0 | 0.2 | 1.0 | 0.8 | 0.0 |
| 187.3 | A | 0.9 | 4.5 | 4.8 | 0.1 | 0.0 | 0.0 |
| 188.7 | A | 0.5 | 39.1 | 7.6 | 0.0 | 0.0 | 0.0 |
| 203.2 | A | 3.8 | 8.0 | 3.3 | 0.1 | 0.1 | 0.0 |
| 211.6 | A | 20.0 | 4.5 | 19.0 | 3.8 | 0.7 | 0.5 |
| 221.5 | A | 22.3 | 5.4 | 13.4 | 3.5 | 0.1 | 0.1 |
| 241.7 | A | 4.4 | 0.1 | 0.5 | 0.3 | 0.0 | 0.0 |
| 249.4 | A | 17.7 | 11.8 | 19.5 | 0.9 | 0.1 | 0.2 |
| 293.1 | A | 2.8 | 0.0 | 0.0 | 0.0 | 0.1 | 0.0 |
| 295.8 | A | 4.4 | 0.0 | 0.6 | 0.0 | 0.2 | 0.8 |
| 300.1 | A | 0.1 | 0.0 | 0.5 | 0.0 | 0.0 | 0.0 |
| 306.1 | A | 0.0 | 0.9 | 1.7 | 1.1 | 0.0 | 0.2 |
| 312.7 | A | 8.7 | 7.7 | 0.1 | 0.8 | 0.0 | 0.5 |
| 314.8 | A | 2.2 | 2.8 | 4.5 | 2.0 | 0.0 | 0.1 |
| 318.3 | A | 0.1 | 2.0 | 1.4 | 1.2 | 0.1 | 0.0 |
| 329.0 | A | 6.5 | 0.4 | 8.3 | 1.0 | 0.0 | 0.1 |
| 346.4 | A | 0.1 | 1.1 | 4.4 | 1.5 | 0.2 | 0.0 |
| 353.5 | A | 57.0 | 10.1 | 34.8 | 7.4 | 0.2 | 0.0 |
| 369.4 | A | 25.9 | 4.1 | 15.5 | 3.6 | 0.1 | 0.5 |
| 380.4 | A | 0.2 | 0.0 | 0.0 | 0.1 | 0.0 | 0.2 |
| 384.1 | A | 4.8 | 1.1 | 1.8 | 0.1 | 0.0 | 0.3 |
| 411.7 | A | 0.3 | 0.1 | 0.4 | 0.1 | 0.1 | 0.1 |
| 448.2 | A | 0.1 | 0.3 | 0.1 | 0.0 | 0.0 | 0.0 |
| 453.9 | A | 0.1 | 1.7 | 0.3 | 0.6 | 0.0 | 0.3 |
| 480.2 | A | 0.0 | 0.0 | 0.0 | 0.1 | 0.2 | 0.5 |
| 483.3 | A | 0.2 | 0.0 | 0.2 | 0.1 | 0.2 | 0.3 |
| 487.7 | A | 0.6 | 0.8 | 6.9 | 0.0 | 1.2 | 0.4 |
| 490.8 | A | 0.0 | 0.0 | 0.5 | 0.0 | 0.6 | 0.0 |
| 542.7 | A | 0.1 | 0.5 | 0.0 | 0.1 | 0.0 | 0.0 |
| 543.8 | A | 0.1 | 0.2 | 0.1 | 0.0 | 0.0 | 0.0 |
| 575.7 | A | 0.4 | 1.6 | 0.7 | 0.1 | 0.1 | 0.0 |
| 580.5 | A | 0.0 | 0.0 | 0.0 | 0.0 | 0.0 | 0.0 |
| 624.3 | A | 4.8 | 8.5 | 2.4 | 0.7 | 0.1 | 0.1 |
| 626.7 | A | 1.1 | 2.0 | 0.6 | 0.2 | 0.0 | 0.0 |
| 734.0 | A | 0.2 | 0.1 | 0.6 | 0.0 | 0.0 | 0.0 |
| 737.6 | A | 4.7 | 3.5 | 9.7 | 0.1 | 0.1 | 0.0 |
| 800.4 | A | 0.1 | 0.5 | 0.3 | 0.1 | 0.0 | 0.0 |
| 819.0 | A | 0.0 | 0.0 | 0.0 | 0.1 | 0.1 | 0.1 |
| 920.0 | A | 0.2 | 0.0 | 0.0 | 0.0 | 3.5 | 0.8 |
| 930.1 | A | 0.0 | 0.6 | 0.4 | 0.0 | 0.9 | 0.7 |
| 985.0 | A | 0.4 | 0.7 | 2.9 | 0.3 | 2.2 | 0.0 |
| 990.5 | A | 0.0 | 0.0 | 0.1 | 0.1 | 0.0 | 0.7 |
| 1033.2 | A | 0.2 | 0.4 | 1.6 | 0.2 | 2.0 | 1.5 |
| 1037.0 | A | 0.5 | 0.2 | 0.2 | 0.1 | 0.1 | 0.2 |
| 1043.6 | A | 0.6 | 0.2 | 0.0 | 0.1 | 0.0 | 0.1 |
| 1046.3 | A | 0.0 | 0.3 | 0.1 | 0.0 | 0.2 | 0.1 |
| 1054.5 | A | 1.3 | 3.0 | 0.4 | 0.8 | 0.2 | 0.1 |
| 1081.6 | A | 0.1 | 0.0 | 0.1 | 0.0 | 0.1 | 0.0 |
| 1106.7 | A | 0.4 | 1.0 | 0.7 | 0.6 | 0.2 | 0.0 |
| 1140.4 | A | 0.0 | 0.0 | 0.1 | 0.0 | 0.0 | 0.2 |

The polar modes' values are for transverse waves, and a geometry that makes a longitudinal or an oblique wave would shift them.

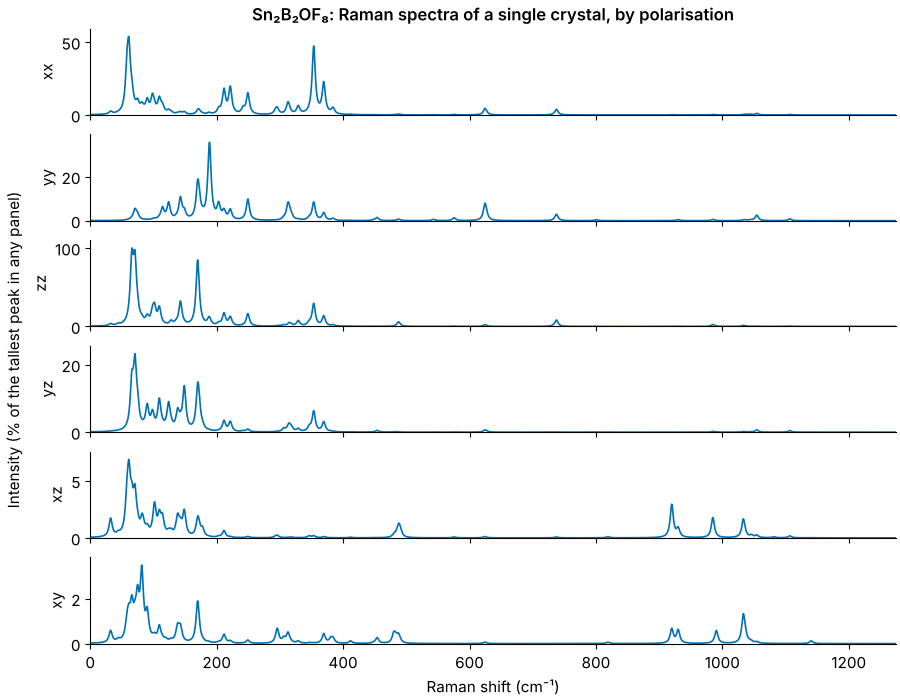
The Raman spectra of a single crystal of polymorph S4 of Sn2B2OF8 at 532 nm and 300 K, with resonance left out. Each panel's two letters are the Cartesian axes along which the incoming and the scattered light are polarised, and each has its own scale. Lines are drawn 6 cm⁻¹ wide.
